# Thermoelectric transport: Lu2Cr3I12F3, polymorph S1

The bands are VASP's, in r²SCAN, with a Hubbard U where the polymorph has one.

The nominal charges in Lu2Cr3I12F3 are Lu +3, Cr +3, I -1 and F -1.

## Thermoelectric transport in Lu2Cr3I12F3 (S1)

The values are those of state S1, which stands for the polymorph. The bands, and any rates of scattering, are those of the calculation of the carriers.

### From the bands alone

The Seebeck coefficient S is the mean entropy that a carrier takes with it, over its charge. It depends on how the time between collisions changes with energy, and not on its size, so with few carriers, all of one kind, the bands nearly settle it. Rigid bands are filled to each doping. Two simple models show how much it hangs on the scattering: one time for all carriers, and a rate in proportion to the density of states, as sound waves give. σ/τ is the conductivity for each second of that one time. A mean S is tr(σS)/tr σ, in which each direction counts by its conductivity, so off-diagonal terms can put it outside the three entries shown. The second model's rate can turn the sign of S, which is that model's doing and no prediction. Where heat excites about as many carriers as the doping gives, electrons and holes cancel in S, which then hangs on the gap and on the ratio of their times.

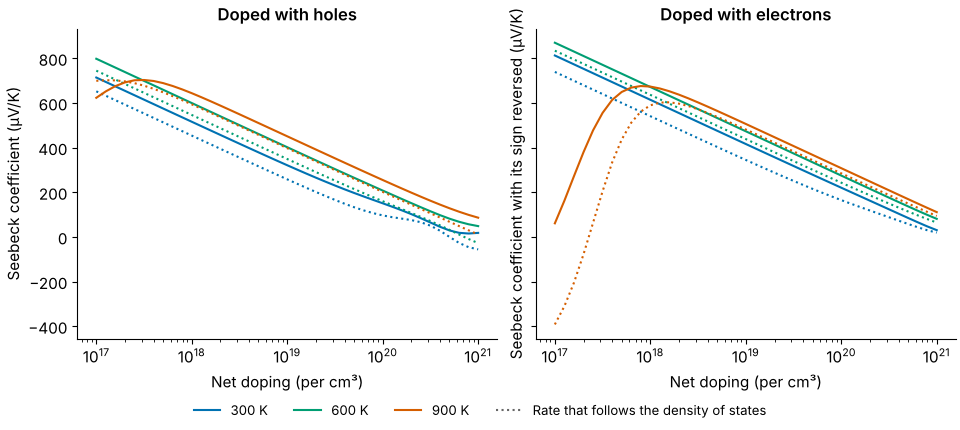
The Seebeck coefficient of Lu2Cr3I12F3 (S1) from its bands alone, for grains side by side. Solid lines give every carrier the same time between collisions, and dotted ones a rate of scattering in proportion to the density of states.

With holes, BoltzTraP2's sums give the following, with S in μV/K:

| T (K) | Net doping per cm³ | Fermi level into the band (eV) | S xx | S yy | S zz | Mean S | Mean S in the second model | σ/τ (S/(m s)) |
| --- | --- | --- | --- | --- | --- | --- | --- | --- |
| 300 | 10¹⁷ | −0.154 | +758 | +747 | +667 | +714 | +652 | 1.98×10¹⁵ |
| 300 | 3×10¹⁷ | −0.125 | +664 | +653 | +573 | +619 | +557 | 5.92×10¹⁵ |
| 300 | 10¹⁸ | −0.094 | +560 | +549 | +469 | +516 | +454 | 1.97×10¹⁶ |
| 300 | 3×10¹⁸ | −0.065 | +467 | +455 | +375 | +422 | +360 | 5.90×10¹⁶ |
| 300 | 10¹⁹ | −0.032 | +367 | +354 | +272 | +321 | +258 | 1.95×10¹⁷ |
| 300 | 3×10¹⁹ | +0.001 | +283 | +265 | +183 | +234 | +170 | 5.73×10¹⁷ |
| 300 | 10²⁰ | +0.047 | +209 | +170 | +102 | +151 | +96 | 1.81×10¹⁸ |
| 300 | 3×10²⁰ | +0.108 | +237 | +69 | +63 | +69 | +54 | 4.85×10¹⁸ |
| 300 | 10²¹ | +0.233 | +191 | −1 | +43 | +18 | −56 | 7.83×10¹⁸ |
| 600 | 10¹⁷ | −0.366 | +1075 | +806 | +773 | +798 | +745 | 1.54×10¹⁵ |
| 600 | 3×10¹⁷ | −0.310 | +984 | +711 | +679 | +703 | +650 | 4.63×10¹⁵ |
| 600 | 10¹⁸ | −0.247 | +880 | +607 | +575 | +600 | +546 | 1.54×10¹⁶ |
| 600 | 3×10¹⁸ | −0.190 | +786 | +513 | +481 | +505 | +452 | 4.62×10¹⁶ |
| 600 | 10¹⁹ | −0.127 | +682 | +409 | +378 | +402 | +349 | 1.53×10¹⁷ |
| 600 | 3×10¹⁹ | −0.067 | +588 | +314 | +288 | +308 | +257 | 4.53×10¹⁷ |
| 600 | 10²⁰ | +0.004 | +486 | +209 | +197 | +208 | +160 | 1.44×10¹⁸ |
| 600 | 3×10²⁰ | +0.084 | +385 | +111 | +134 | +119 | +75 | 3.72×10¹⁸ |
| 600 | 10²¹ | +0.205 | +230 | +22 | +88 | +48 | −28 | 7.29×10¹⁸ |
| 900 | 10¹⁷ | −0.579 | −481 | +774 | +408 | +623 | +699 | 1.82×10¹⁵ |
| 900 | 3×10¹⁷ | −0.518 | +176 | +732 | +644 | +703 | +680 | 3.66×10¹⁵ |
| 900 | 10¹⁸ | −0.430 | +757 | +640 | +645 | +644 | +594 | 1.12×10¹⁶ |
| 900 | 3×10¹⁸ | −0.345 | +776 | +547 | +562 | +554 | +501 | 3.33×10¹⁶ |
| 900 | 10¹⁹ | −0.251 | +686 | +443 | +460 | +451 | +397 | 1.10×10¹⁷ |
| 900 | 3×10¹⁹ | −0.164 | +591 | +348 | +368 | +357 | +303 | 3.27×10¹⁷ |
| 900 | 10²⁰ | −0.065 | +484 | +244 | +271 | +255 | +202 | 1.04×10¹⁸ |
| 900 | 3×10²⁰ | +0.035 | +379 | +150 | +194 | +166 | +110 | 2.75×10¹⁸ |
| 900 | 10²¹ | +0.170 | +249 | +56 | +128 | +86 | +11 | 6.20×10¹⁸ |

With four different tenths of the k-points left out of the fit, the mean S at 300 K and 10¹⁹ holes per cm³ is +322.1, +317.9, +320.5 and +319.0.

With electrons, BoltzTraP2's sums give the following, with S in μV/K:

| T (K) | Net doping per cm³ | Fermi level into the band (eV) | S xx | S yy | S zz | Mean S | Mean S in the second model | σ/τ (S/(m s)) |
| --- | --- | --- | --- | --- | --- | --- | --- | --- |
| 300 | 10¹⁷ | −0.181 | −837 | −788 | −812 | −813 | −739 | 9.56×10¹⁴ |
| 300 | 3×10¹⁷ | −0.153 | −742 | −694 | −717 | −718 | −644 | 2.87×10¹⁵ |
| 300 | 10¹⁸ | −0.122 | −639 | −590 | −614 | −614 | −541 | 9.56×10¹⁵ |
| 300 | 3×10¹⁸ | −0.093 | −544 | −496 | −519 | −520 | −447 | 2.86×10¹⁶ |
| 300 | 10¹⁹ | −0.062 | −441 | −393 | −415 | −416 | −345 | 9.50×10¹⁶ |
| 300 | 3×10¹⁹ | −0.032 | −348 | −301 | −321 | −322 | −255 | 2.81×10¹⁷ |
| 300 | 10²⁰ | +0.003 | −248 | −205 | −218 | −220 | −165 | 8.97×10¹⁷ |
| 300 | 3×10²⁰ | +0.041 | −156 | −130 | −123 | −128 | −92 | 2.38×10¹⁸ |
| 300 | 10²¹ | +0.105 | −40 | −62 | −24 | −30 | −19 | 4.87×10¹⁸ |
| 600 | 10¹⁷ | −0.427 | −884 | −892 | −864 | −870 | −834 | 5.96×10¹⁴ |
| 600 | 3×10¹⁷ | −0.370 | −789 | −799 | −770 | −775 | −740 | 1.79×10¹⁵ |
| 600 | 10¹⁸ | −0.308 | −685 | −695 | −666 | −671 | −636 | 5.96×10¹⁵ |
| 600 | 3×10¹⁸ | −0.251 | −591 | −601 | −571 | −577 | −542 | 1.79×10¹⁶ |
| 600 | 10¹⁹ | −0.188 | −487 | −497 | −468 | −473 | −438 | 5.94×10¹⁶ |
| 600 | 3×10¹⁹ | −0.131 | −392 | −403 | −373 | −378 | −344 | 1.76×10¹⁷ |
| 600 | 10²⁰ | −0.066 | −287 | −303 | −269 | −275 | −243 | 5.70×10¹⁷ |
| 600 | 3×10²⁰ | −0.001 | −191 | −216 | −174 | −180 | −154 | 1.56×10¹⁸ |
| 600 | 10²¹ | +0.089 | −81 | −137 | −73 | −81 | −64 | 3.81×10¹⁸ |
| 900 | 10¹⁷ | −0.660 | −806 | +618 | −409 | −61 | +392 | 1.13×10¹⁵ |
| 900 | 3×10¹⁷ | −0.599 | −791 | +106 | −677 | −541 | −174 | 1.59×10¹⁵ |
| 900 | 10¹⁸ | −0.510 | −706 | −569 | −683 | −673 | −589 | 4.33×10¹⁵ |
| 900 | 3×10¹⁸ | −0.425 | −613 | −637 | −601 | −606 | −575 | 1.27×10¹⁶ |
| 900 | 10¹⁹ | −0.332 | −509 | −554 | −498 | −506 | −481 | 4.21×10¹⁶ |
| 900 | 3×10¹⁹ | −0.246 | −414 | −462 | −404 | −412 | −388 | 1.25×10¹⁷ |
| 900 | 10²⁰ | −0.150 | −310 | −360 | −300 | −308 | −285 | 4.08×10¹⁷ |
| 900 | 3×10²⁰ | −0.058 | −214 | −269 | −204 | −213 | −192 | 1.15×10¹⁸ |
| 900 | 10²¹ | +0.061 | −104 | −178 | −100 | −111 | −94 | 3.04×10¹⁸ |

With four different tenths of the k-points left out of the fit, the mean S at 300 K and 10¹⁹ electrons per cm³ is −415.5, −415.7, −415.3 and −416.2.

### Limits

The error bar on a Seebeck coefficient from the bands alone is its largest change when a tenth of the k-points is left out of the fit. That covers the sampling alone, and not the functional or the model. Along [0 −1 −2] the holes' mass is over 3, so their motion that way would be by hopping, and band transport's values along it aren't to be believed. Along [0 −1 −2] and [0 −1 0] the electrons' mass is over 3, so their motion that way would be by hopping, and band transport's values along it aren't to be believed. Two of the electrons' bands meet within 0.1 eV of the edge. The series rounds such a crossing, which can move the mass by more than its error bar. Spin–orbit coupling is left out of S1, though heavy elements make up much of a band edge in the run that relaxed the cell, so that side's mass is uncertain. U − J is 2 eV on Cr d, as fixed by matching HSE06's moment in this compound. The moments were started parallel, as in the lowest of the calculated orders that fit this cell, and the cell ended with 18.0 μB. That state is kept at every temperature. That parts the two spins' edges by 181 meV for holes and over 1.2 eV for electrons. Once heat disorders the moments both spins would count alike, which can double a band's effective density of states and add up to (k/e) ln 2 to the size of its Seebeck coefficient. Any open shell's filling is the one in which the run settled, and wasn't compared with others. No power factor is given. Moments that heat has disordered would scatter the carriers and change their bands, which this calculation leaves out. The bands are taken as rigid, and as they are at 0 K. Whether the crystal can be doped so far, or survives these temperatures, isn't decided here.
